# The electronic properties of each polymorph of NaLi6Cr8CuO28

The nominal charges in NaLi6Cr8CuO28 are Na +1, Li +1, Cr +6, Cu +1 and O -2. A search with a learned interatomic potential found its low states, of which a few were chosen to stand for the rest. The states were relaxed in DFT (VASP 6.6.1, r²SCAN+rVV10, PAW, a cutoff of 600 eV, no spin-orbit coupling and no U), keeping their symmetry. They were picked by the potential's energies, as the lowest states of the close polymorphs and of some unlike ones, with samples of the orderings, so some low states are left out. The relaxations used a coarser k-mesh than the final energies and bands. A structure is given by its space group, its conventional cell in Å and degrees, and one atom of each site, with its Wyckoff position and fractional coordinates. Wave vectors and meshes refer to the primitive cell that was calculated, which isn't always the one printed. An atom's neighbours are those within 1.2 times the distance of its nearest, with each distance scaled by the two atoms' covalent radii, and any within the sum of those radii.

The states, with their space group (at a looser tolerance than in the listed structures), their energy in meV per atom above the lowest in DFT and in the learned potential, their volume in Å³/atom, and their r²SCAN+rVV10 gap in eV:
S64 (an ordered state), P1: 0.0, +2.4, 12.80, 0.97 (2.32 in the hybrid)
S39 (an ordered state), P1: +0.5, +1.9, 12.18, 1.04 (2.42 in the hybrid)
S18 (an ordered state), P1: +1.0, +1.3, 12.06, 1.16 (2.71 in the hybrid)
F2-1 (one ordering of polymorph F2), P1: +1.1, 0.0, 12.09, 0.82 (2.18 in the hybrid)
S38 (an ordered state), P1: +1.2, +1.9, 12.23, 1.02 (2.45 in the hybrid)
S25 (an ordered state of polymorph S64), P1: +1.4, +1.6, 12.77, 0.96 (2.29 in the hybrid)
F2-3 (an ordering of polymorph F2), P1: +1.5, +0.4, 12.08, 0.87 (2.26 in the hybrid)
F3-1 (one ordering of polymorph F3), P1: +1.7, +1.1, 12.37, 0.88 (2.15 in the hybrid)
F1-1 (one ordering of polymorph F1), P1: +1.8, 0.0, 12.28, 0.84 (2.12 in the hybrid)
S99 (an ordered state of polymorph S39), P1: +2.0, +2.7, 12.19, 0.95 (2.35 in the hybrid)
F1-8 (an ordering of polymorph F1), P1: +2.0, +0.8, 12.33, 0.85 (2.13 in the hybrid)
S143 (an ordered state of polymorph S64), P1: +2.0, +3.0, 12.76, 0.92 (2.29 in the hybrid)
F1-25 (an ordering of polymorph F1), P1: +2.1, +3.6, 12.24, 0.86 (2.22 in the hybrid)
S59 (an ordered state of polymorph S38), P1: +2.3, +2.3, 12.19, 0.85 (2.17 in the hybrid)
F1-40 (an ordering of polymorph F1), P1: +2.4, +5.6, 12.17, 0.82 (2.20 in the hybrid)
S17 (an ordered state), P1: +2.6, +1.3, 12.17, 0.92 (2.29 in the hybrid)
S34 (an ordered state), P1: +2.9, +1.7, 12.25, 0.83 (2.21 in the hybrid)
S22 (an ordered state), P1: +3.1, +1.5, 12.48, 0.90 (2.26 in the hybrid)
S15 (an ordered state of polymorph S17), P1: +3.3, +1.1, 12.16, 0.93 (2.31 in the hybrid)
F2-5 (an ordering of polymorph F2), P1: +3.5, +1.6, 12.11, 0.82 (2.18 in the hybrid)
F3-4 (an ordering of polymorph F3), P1: +4.0, +2.3, 12.32, 0.86 (2.18 in the hybrid)
F2-7 (an ordering of polymorph F2), P1: +4.1, +2.5, 12.12, 0.84 (2.25 in the hybrid)
F3-10 (an ordering of polymorph F3), P1: +4.1, +3.8, 12.29, 0.80 (2.06 in the hybrid)
S151 (an ordered state), P1: +4.3, +3.1, 11.40, 1.25 (2.71 in the hybrid)
S35 (an ordered state of polymorph S53), P1: +4.8, +1.8, 12.64, 0.85 (2.19 in the hybrid)
S21 (an ordered state of polymorph S22), P1: +5.5, +1.5, 12.67, 0.90 (2.27 in the hybrid)
F1-SQS (a special quasirandom structure of polymorph F1), P1: +6.2, +5.2, 12.24, 0.87 (2.29 in the hybrid)
F3-20 (an ordering of polymorph F3), P1: +7.3, +5.3, 12.36, 1.06 (2.54 in the hybrid)
S53 (an ordered state), P1: +7.8, +2.2, 12.74, 1.07 (2.60 in the hybrid), not fully relaxed
S770 (an ordered state), C2: +16.8, +19.4, 13.66, 0.84 (2.30 in the hybrid)
S662 (an ordered state), P1: +29.0, +14.5, 13.21, 1.06 (2.67 in the hybrid)
The hybrid's share of exact exchange is 1/ε∞. For F1-1, S15, S151, F1-SQS, S662, S770, F1-25, F1-8, F1-40, F3-1, F3-10, F3-4, F3-20, F2-1, F2-7, F2-3, F2-5, S38, S59, S17, S39, S99, S34, S21, S22, S18, S25, S143, S35 and S53 it was taken from another low structure's ε∞. Any other ordering takes its framework's.

The polymorphs in DFT, with the static energy of the lowest state calculated for each, in meV per atom above the lowest of all and then against the competing mixture:
S64: 0.0, +15.6
S39: +0.5, +16.1
S18: +1.0, +16.6
F2: +1.1, +16.7
S38: +1.2, +16.8
F3: +1.7, +17.4
F1: +1.8, +17.4
S17: +2.6, +18.2
S34: +2.9, +18.5
S22: +3.1, +18.7
S151: +4.3, +19.9
S53: +4.8, +20.4
S770: +16.8, +32.4
S662: +29.0, +44.6
Of the potential's leading polymorphs, S51, S49 and S62 have no DFT result.
In static DFT NaLi6Cr8CuO28 lies 15.6 meV/atom above CrCuO4, Li2CrO4, NaCr3O8, Li2Cr2O7 and Na2Cr2O7, which are DFT's lowest mixture of the solids that the potential put in a mixture at any temperature. With the potential's free energies shifted by DFT, the lowest polymorph with DFT and its free energy above the products in meV per atom are S64 at +12.8 at 100 K, S64 at +10.8 at 300 K, F1 at +10.7 at 450 K, F1 at +9.6 at 600 K and F1 at +8.4 at 900 K. On that basis, at 100 K NaLi6Cr8CuO28 is unstable, and would split into CrCuO4, Li2Cr2O7, Li2CrO4, Na2Cr2O7 and NaCr3O8; at 300, 450 and 600 K it is unstable, and would split into CrCuO4, Li2CrO4, LiCr3O8, NaCr3O8 and O2 gas; at 900 K it is unstable, and would split into Cr2CuO4, Li2CrO4, NaCr3O8 and O2 gas.

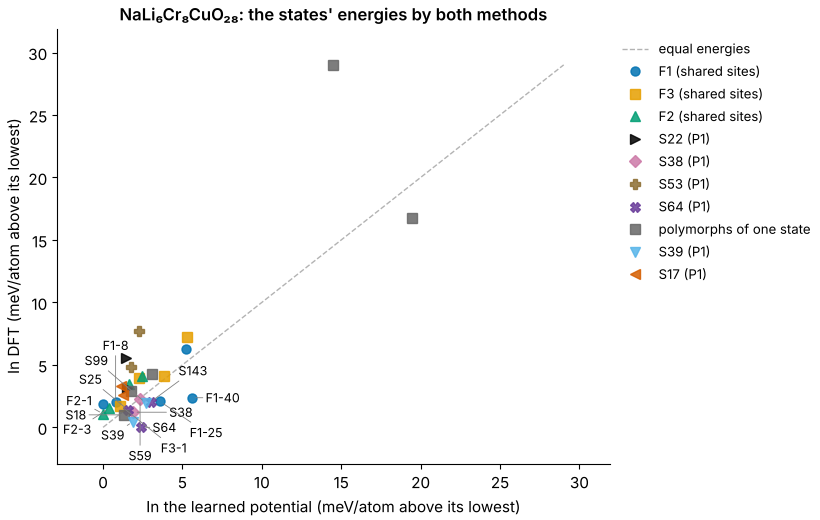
The static energies of the 31 states calculated in r²SCAN+rVV10 against the learned potential's, by polymorph. DFT puts S64 lowest, and the potential's lowest of these, F1-1, 1.8 meV/atom above it. After a common shift the two differ by 3.1 meV/atom, as a root mean square.

## Each polymorph's properties

Each polymorph has its own properties, averaged over its own orderings and no others. An ordering's share is the potential's, for all the orderings that it stands for, times the Boltzmann factor of what DFT changes in the energy of its cell. Where one ordering's DFT energy is rough, its polymorph keeps the potential's shares, and DFT moves no weight. An error of 1 meV per atom in a large cell is several kT, so DFT's shares can fall on one ordering by chance, and the average under the potential's own shares follows in brackets. The spread is that over the orderings. The polymorphs' properties are for static structures, with no thermal expansion and no shift of the gap by vibrations.

Polymorph S64, which is taken as one ordered structure:
volume: 12.80 Å³/atom
r²SCAN+rVV10 gap: 0.967 eV
r²SCAN+rVV10 direct gap: 0.976 eV
gap in the hybrid: 2.317 eV
mean inverse hole mass: 0.06 per electron mass
mean inverse electron mass: 0.17 per electron mass
framework's ε∞: 4.22

Polymorph S39 at 100 K, from its state S39 alone, its lowest in free energy:
volume: 12.18 Å³/atom
r²SCAN+rVV10 gap: 1.041 eV
r²SCAN+rVV10 direct gap: 1.042 eV
gap in the hybrid: 2.418 eV
mean inverse hole mass: 0.02 per electron mass
mean inverse electron mass: 0.10 per electron mass

Polymorph S39 at 200 K, from its state S39 alone, its lowest in free energy:
volume: 12.18 Å³/atom
r²SCAN+rVV10 gap: 1.041 eV
r²SCAN+rVV10 direct gap: 1.042 eV
gap in the hybrid: 2.418 eV
mean inverse hole mass: 0.02 per electron mass
mean inverse electron mass: 0.10 per electron mass

Polymorph S39 at 300 K, from its state S39 alone, its lowest in free energy:
volume: 12.18 Å³/atom
r²SCAN+rVV10 gap: 1.041 eV
r²SCAN+rVV10 direct gap: 1.042 eV
gap in the hybrid: 2.418 eV
mean inverse hole mass: 0.02 per electron mass
mean inverse electron mass: 0.10 per electron mass

Polymorph S39 at 450 K, from its state S39 alone, its lowest in free energy:
volume: 12.18 Å³/atom
r²SCAN+rVV10 gap: 1.041 eV
r²SCAN+rVV10 direct gap: 1.042 eV
gap in the hybrid: 2.418 eV
mean inverse hole mass: 0.02 per electron mass
mean inverse electron mass: 0.10 per electron mass

Polymorph S39 at 600 K, from its state S39 alone, its lowest in free energy:
volume: 12.18 Å³/atom
r²SCAN+rVV10 gap: 1.041 eV
r²SCAN+rVV10 direct gap: 1.042 eV
gap in the hybrid: 2.418 eV
mean inverse hole mass: 0.02 per electron mass
mean inverse electron mass: 0.10 per electron mass

Polymorph S39 at 750 K, from its state S39 alone, its lowest in free energy:
volume: 12.18 Å³/atom
r²SCAN+rVV10 gap: 1.041 eV
r²SCAN+rVV10 direct gap: 1.042 eV
gap in the hybrid: 2.418 eV
mean inverse hole mass: 0.02 per electron mass
mean inverse electron mass: 0.10 per electron mass

Polymorph S39 at 900 K, from its state S39 alone, its lowest in free energy:
volume: 12.18 Å³/atom
r²SCAN+rVV10 gap: 1.041 eV
r²SCAN+rVV10 direct gap: 1.042 eV
gap in the hybrid: 2.418 eV
mean inverse hole mass: 0.02 per electron mass
mean inverse electron mass: 0.10 per electron mass

Polymorph S39 at 1050 K, from its state S39 alone, its lowest in free energy:
volume: 12.18 Å³/atom
r²SCAN+rVV10 gap: 1.041 eV
r²SCAN+rVV10 direct gap: 1.042 eV
gap in the hybrid: 2.418 eV
mean inverse hole mass: 0.02 per electron mass
mean inverse electron mass: 0.10 per electron mass

Polymorph S39 at 1200 K, from its state S99 alone, its lowest in free energy:
volume: 12.19 Å³/atom
r²SCAN+rVV10 gap: 0.946 eV
r²SCAN+rVV10 direct gap: 0.961 eV
gap in the hybrid: 2.352 eV
mean inverse hole mass: 0.09 per electron mass
mean inverse electron mass: 0.19 per electron mass

Polymorph S39 at 1500 K, from its state S99 alone, its lowest in free energy:
volume: 12.19 Å³/atom
r²SCAN+rVV10 gap: 0.946 eV
r²SCAN+rVV10 direct gap: 0.961 eV
gap in the hybrid: 2.352 eV
mean inverse hole mass: 0.09 per electron mass
mean inverse electron mass: 0.19 per electron mass

Polymorph S39 at 1800 K, from its state S99 alone, its lowest in free energy:
volume: 12.19 Å³/atom
r²SCAN+rVV10 gap: 0.946 eV
r²SCAN+rVV10 direct gap: 0.961 eV
gap in the hybrid: 2.352 eV
mean inverse hole mass: 0.09 per electron mass
mean inverse electron mass: 0.19 per electron mass

Polymorph S18, which is taken as one ordered structure:
volume: 12.06 Å³/atom
r²SCAN+rVV10 gap: 1.162 eV
r²SCAN+rVV10 direct gap: 1.162 eV
gap in the hybrid: 2.708 eV
mean inverse hole mass: 0.04 per electron mass
mean inverse electron mass: 0.16 per electron mass

Polymorph F2 at 100 K: F2-1 80%, F2-3 20%. That is 1.5 effective orderings, and DFT moved 10% of the weight.
volume: 12.09 Å³/atom, spread 0.00 (12.09)
r²SCAN+rVV10 gap: 0.834 eV, spread 0.020 (0.839)
r²SCAN+rVV10 direct gap: 0.856 eV, spread 0.021 (0.861)
gap in the hybrid: 2.197 eV, spread 0.031 (2.205)
mean inverse hole mass: 0.09 per electron mass, spread 0.01 (0.09)
mean inverse electron mass: 0.31 per electron mass, spread 0.01 (0.31)

Polymorph F2 at 200 K: F2-1 54%, F2-3 45%. That is 2.0 effective orderings, and DFT moved 7.6% of the weight.
volume: 12.09 Å³/atom, spread 0.01 (12.09)
r²SCAN+rVV10 gap: 0.847 eV, spread 0.025 (0.850)
r²SCAN+rVV10 direct gap: 0.870 eV, spread 0.027 (0.874)
gap in the hybrid: 2.217 eV, spread 0.038 (2.222)
mean inverse hole mass: 0.09 per electron mass, spread 0.01 (0.10)
mean inverse electron mass: 0.31 per electron mass, spread 0.02 (0.32)

Polymorph F2 at 300 K: F2-3 54%, F2-1 43%, F2-7 1.4%, F2-5 1.4%. That is 2.1 effective orderings, and DFT moved 6.4% of the weight.
volume: 12.09 Å³/atom, spread 0.01 (12.09)
r²SCAN+rVV10 gap: 0.852 eV, spread 0.025 (0.852)
r²SCAN+rVV10 direct gap: 0.876 eV, spread 0.027 (0.879)
gap in the hybrid: 2.225 eV, spread 0.038 (2.227)
mean inverse hole mass: 0.10 per electron mass, spread 0.01 (0.10)
mean inverse electron mass: 0.32 per electron mass, spread 0.02 (0.32)

Polymorph F2 at 450 K: F2-3 56%, F2-1 33%, F2-7 6.9%, F2-5 4.3%. That is 2.4 effective orderings, and DFT moved 8.9% of the weight.
volume: 12.09 Å³/atom, spread 0.01 (12.09)
r²SCAN+rVV10 gap: 0.853 eV, spread 0.024 (0.852)
r²SCAN+rVV10 direct gap: 0.881 eV, spread 0.025 (0.884)
gap in the hybrid: 2.229 eV, spread 0.037 (2.229)
mean inverse hole mass: 0.10 per electron mass, spread 0.01 (0.10)
mean inverse electron mass: 0.32 per electron mass, spread 0.02 (0.32)

Polymorph F2 at 600 K: F2-3 52%, F2-1 27%, F2-7 14%, F2-5 7.0%. That is 2.7 effective orderings, and DFT moved 10% of the weight.
volume: 12.09 Å³/atom, spread 0.01 (12.09)
r²SCAN+rVV10 gap: 0.852 eV, spread 0.024 (0.851)
r²SCAN+rVV10 direct gap: 0.885 eV, spread 0.024 (0.887)
gap in the hybrid: 2.231 eV, spread 0.036 (2.230)
mean inverse hole mass: 0.10 per electron mass, spread 0.01 (0.10)
mean inverse electron mass: 0.31 per electron mass, spread 0.02 (0.31)

Polymorph F2 at 750 K: F2-3 48%, F2-1 23%, F2-7 20%, F2-5 8.9%. That is 3.0 effective orderings, and DFT moved 8.8% of the weight.
volume: 12.09 Å³/atom, spread 0.02 (12.10)
r²SCAN+rVV10 gap: 0.851 eV, spread 0.023 (0.850)
r²SCAN+rVV10 direct gap: 0.887 eV, spread 0.023 (0.889)
gap in the hybrid: 2.232 eV, spread 0.035 (2.231)
mean inverse hole mass: 0.10 per electron mass, spread 0.01 (0.10)
mean inverse electron mass: 0.31 per electron mass, spread 0.02 (0.31)

Polymorph F2 at 900 K: F2-3 45%, F2-7 26%, F2-1 20%, F2-5 10%. That is 3.2 effective orderings, and DFT moved 7.8% of the weight.
volume: 12.10 Å³/atom, spread 0.02 (12.10)
r²SCAN+rVV10 gap: 0.850 eV, spread 0.022 (0.849)
r²SCAN+rVV10 direct gap: 0.889 eV, spread 0.022 (0.890)
gap in the hybrid: 2.232 eV, spread 0.034 (2.232)
mean inverse hole mass: 0.10 per electron mass, spread 0.01 (0.10)
mean inverse electron mass: 0.31 per electron mass, spread 0.02 (0.31)

Polymorph F2 at 1050 K: F2-3 42%, F2-7 30%, F2-1 18%, F2-5 11%. That is 3.3 effective orderings, and DFT moved 6.9% of the weight.
volume: 12.10 Å³/atom, spread 0.02 (12.10)
r²SCAN+rVV10 gap: 0.850 eV, spread 0.022 (0.848)
r²SCAN+rVV10 direct gap: 0.890 eV, spread 0.021 (0.891)
gap in the hybrid: 2.233 eV, spread 0.033 (2.232)
mean inverse hole mass: 0.10 per electron mass, spread 0.01 (0.10)
mean inverse electron mass: 0.31 per electron mass, spread 0.03 (0.31)

Polymorph F2 at 1200 K: F2-3 39%, F2-7 33%, F2-1 16%, F2-5 12%. That is 3.3 effective orderings, and DFT moved 6.0% of the weight.
volume: 12.10 Å³/atom, spread 0.02 (12.10)
r²SCAN+rVV10 gap: 0.849 eV, spread 0.021 (0.847)
r²SCAN+rVV10 direct gap: 0.891 eV, spread 0.020 (0.892)
gap in the hybrid: 2.233 eV, spread 0.033 (2.232)
mean inverse hole mass: 0.10 per electron mass, spread 0.01 (0.10)
mean inverse electron mass: 0.31 per electron mass, spread 0.03 (0.30)

Polymorph F2 at 1500 K: F2-7 38%, F2-3 36%, F2-1 14%, F2-5 12%. That is 3.3 effective orderings, and DFT moved 4.8% of the weight.
volume: 12.10 Å³/atom, spread 0.02 (12.10)
r²SCAN+rVV10 gap: 0.848 eV, spread 0.021 (0.847)
r²SCAN+rVV10 direct gap: 0.892 eV, spread 0.019 (0.893)
gap in the hybrid: 2.233 eV, spread 0.032 (2.232)
mean inverse hole mass: 0.10 per electron mass, spread 0.01 (0.10)
mean inverse electron mass: 0.30 per electron mass, spread 0.03 (0.30)

Polymorph F2 at 1800 K: F2-7 41%, F2-3 33%, F2-5 13%, F2-1 13%. That is 3.2 effective orderings, and DFT moved 3.9% of the weight.
volume: 12.10 Å³/atom, spread 0.02 (12.10)
r²SCAN+rVV10 gap: 0.847 eV, spread 0.020 (0.846)
r²SCAN+rVV10 direct gap: 0.893 eV, spread 0.018 (0.893)
gap in the hybrid: 2.233 eV, spread 0.031 (2.233)
mean inverse hole mass: 0.10 per electron mass, spread 0.01 (0.09)
mean inverse electron mass: 0.30 per electron mass, spread 0.03 (0.30)

Polymorph S38, which is taken as one ordered structure:
volume: 12.23 Å³/atom
r²SCAN+rVV10 gap: 1.016 eV
r²SCAN+rVV10 direct gap: 1.063 eV
gap in the hybrid: 2.451 eV
mean inverse hole mass: 0.07 per electron mass
mean inverse electron mass: 0.10 per electron mass

Polymorph F3 at 100 K: F3-1 100%. That is 1.0 effective orderings, and DFT moved 1.2% of the weight.
volume: 12.37 Å³/atom, spread 0.00 (12.37)
r²SCAN+rVV10 gap: 0.885 eV, spread 0.001 (0.884)
r²SCAN+rVV10 direct gap: 0.910 eV, spread 0.001 (0.910)
gap in the hybrid: 2.155 eV, spread 0.001 (2.155)
mean inverse hole mass: 0.16 per electron mass, spread 0.00 (0.16)
mean inverse electron mass: 0.18 per electron mass, spread 0.00 (0.18)

Polymorph F3 at 200 K: F3-1 97%, F3-10 1.8%. That is 1.1 effective orderings, and DFT moved 11% of the weight.
volume: 12.37 Å³/atom, spread 0.01 (12.37)
r²SCAN+rVV10 gap: 0.883 eV, spread 0.011 (0.881)
r²SCAN+rVV10 direct gap: 0.909 eV, spread 0.011 (0.904)
gap in the hybrid: 2.153 eV, spread 0.013 (2.157)
mean inverse hole mass: 0.17 per electron mass, spread 0.02 (0.17)
mean inverse electron mass: 0.18 per electron mass, spread 0.02 (0.19)

Polymorph F3 at 300 K: F3-1 86%, F3-10 9.4%, F3-4 4.8%. That is 1.3 effective orderings, and DFT moved 19% of the weight.
volume: 12.36 Å³/atom, spread 0.03 (12.36)
r²SCAN+rVV10 gap: 0.875 eV, spread 0.026 (0.876)
r²SCAN+rVV10 direct gap: 0.902 eV, spread 0.023 (0.897)
gap in the hybrid: 2.147 eV, spread 0.030 (2.158)
mean inverse hole mass: 0.18 per electron mass, spread 0.03 (0.19)
mean inverse electron mass: 0.19 per electron mass, spread 0.03 (0.21)

Polymorph F3 at 450 K: F3-1 64%, F3-10 24%, F3-4 12%. That is 2.1 effective orderings, and DFT moved 22% of the weight.
volume: 12.35 Å³/atom, spread 0.04 (12.35)
r²SCAN+rVV10 gap: 0.863 eV, spread 0.040 (0.871)
r²SCAN+rVV10 direct gap: 0.889 eV, spread 0.034 (0.890)
gap in the hybrid: 2.137 eV, spread 0.055 (2.159)
mean inverse hole mass: 0.20 per electron mass, spread 0.05 (0.20)
mean inverse electron mass: 0.21 per electron mass, spread 0.05 (0.23)

Polymorph F3 at 600 K: F3-1 48%, F3-10 34%, F3-4 16%, F3-20 2.4%. That is 2.7 effective orderings, and DFT moved 20% of the weight.
volume: 12.34 Å³/atom, spread 0.04 (12.34)
r²SCAN+rVV10 gap: 0.856 eV, spread 0.050 (0.870)
r²SCAN+rVV10 direct gap: 0.882 eV, spread 0.043 (0.889)
gap in the hybrid: 2.135 eV, spread 0.080 (2.166)
mean inverse hole mass: 0.21 per electron mass, spread 0.05 (0.21)
mean inverse electron mass: 0.23 per electron mass, spread 0.05 (0.24)

Polymorph F3 at 750 K: F3-10 39%, F3-1 38%, F3-4 18%, F3-20 4.8%. That is 3.0 effective orderings, and DFT moved 18% of the weight.
volume: 12.33 Å³/atom, spread 0.04 (12.34)
r²SCAN+rVV10 gap: 0.855 eV, spread 0.060 (0.872)
r²SCAN+rVV10 direct gap: 0.881 eV, spread 0.051 (0.892)
gap in the hybrid: 2.139 eV, spread 0.103 (2.176)
mean inverse hole mass: 0.22 per electron mass, spread 0.05 (0.21)
mean inverse electron mass: 0.24 per electron mass, spread 0.05 (0.24)

Polymorph F3 at 900 K: F3-10 42%, F3-1 31%, F3-4 19%, F3-20 7.4%. That is 3.1 effective orderings, and DFT moved 17% of the weight.
volume: 12.33 Å³/atom, spread 0.04 (12.33)
r²SCAN+rVV10 gap: 0.857 eV, spread 0.068 (0.876)
r²SCAN+rVV10 direct gap: 0.882 eV, spread 0.059 (0.895)
gap in the hybrid: 2.147 eV, spread 0.122 (2.185)
mean inverse hole mass: 0.22 per electron mass, spread 0.06 (0.21)
mean inverse electron mass: 0.24 per electron mass, spread 0.05 (0.24)

Polymorph F3 at 1050 K: F3-10 44%, F3-1 27%, F3-4 19%, F3-20 10%. That is 3.2 effective orderings, and DFT moved 15% of the weight.
volume: 12.33 Å³/atom, spread 0.04 (12.33)
r²SCAN+rVV10 gap: 0.860 eV, spread 0.076 (0.879)
r²SCAN+rVV10 direct gap: 0.885 eV, spread 0.065 (0.899)
gap in the hybrid: 2.156 eV, spread 0.138 (2.195)
mean inverse hole mass: 0.22 per electron mass, spread 0.06 (0.21)
mean inverse electron mass: 0.24 per electron mass, spread 0.05 (0.24)

Polymorph F3 at 1200 K: F3-10 44%, F3-1 24%, F3-4 19%, F3-20 12%. That is 3.3 effective orderings, and DFT moved 14% of the weight.
volume: 12.33 Å³/atom, spread 0.04 (12.33)
r²SCAN+rVV10 gap: 0.864 eV, spread 0.082 (0.883)
r²SCAN+rVV10 direct gap: 0.888 eV, spread 0.070 (0.902)
gap in the hybrid: 2.164 eV, spread 0.150 (2.203)
mean inverse hole mass: 0.22 per electron mass, spread 0.06 (0.21)
mean inverse electron mass: 0.24 per electron mass, spread 0.05 (0.24)

Polymorph F3 at 1500 K: F3-10 45%, F3-1 20%, F3-4 19%, F3-20 17%. That is 3.3 effective orderings, and DFT moved 12% of the weight.
volume: 12.32 Å³/atom, spread 0.04 (12.33)
r²SCAN+rVV10 gap: 0.871 eV, spread 0.090 (0.889)
r²SCAN+rVV10 direct gap: 0.894 eV, spread 0.078 (0.908)
gap in the hybrid: 2.180 eV, spread 0.168 (2.216)
mean inverse hole mass: 0.21 per electron mass, spread 0.07 (0.20)
mean inverse electron mass: 0.24 per electron mass, spread 0.05 (0.24)

Polymorph F3 at 1800 K: F3-10 44%, F3-20 20%, F3-4 19%, F3-1 17%. That is 3.3 effective orderings, and DFT moved 10% of the weight.
volume: 12.32 Å³/atom, spread 0.03 (12.33)
r²SCAN+rVV10 gap: 0.877 eV, spread 0.096 (0.893)
r²SCAN+rVV10 direct gap: 0.899 eV, spread 0.083 (0.913)
gap in the hybrid: 2.193 eV, spread 0.179 (2.226)
mean inverse hole mass: 0.21 per electron mass, spread 0.07 (0.20)
mean inverse electron mass: 0.24 per electron mass, spread 0.05 (0.24)

Polymorph F1 at 100 K: F1-25 94%, F1-40 4.0%, F1-1 1.2%, F1-8 1.2%. That is 1.1 effective orderings, and DFT moved 98% of the weight.
volume: 12.24 Å³/atom, spread 0.02 (12.28)
r²SCAN+rVV10 gap: 0.862 eV, spread 0.009 (0.842)
r²SCAN+rVV10 direct gap: 0.869 eV, spread 0.010 (0.842)
gap in the hybrid: 2.220 eV, spread 0.015 (2.123)
mean inverse hole mass: 0.11 per electron mass, spread 0.04 (0.24)
mean inverse electron mass: 0.11 per electron mass, spread 0.02 (0.21)

Polymorph F1 at 200 K: F1-25 77%, F1-40 13%, F1-8 5.3%, F1-1 5.1%. That is 1.6 effective orderings, and DFT moved 89% of the weight.
volume: 12.24 Å³/atom, spread 0.03 (12.29)
r²SCAN+rVV10 gap: 0.857 eV, spread 0.015 (0.843)
r²SCAN+rVV10 direct gap: 0.863 eV, spread 0.017 (0.843)
gap in the hybrid: 2.210 eV, spread 0.030 (2.124)
mean inverse hole mass: 0.14 per electron mass, spread 0.06 (0.24)
mean inverse electron mass: 0.12 per electron mass, spread 0.03 (0.21)

Polymorph F1 at 300 K: F1-25 66%, F1-40 19%, F1-8 8.1%, F1-1 7.1%. That is 2.1 effective orderings, and DFT moved 83% of the weight.
volume: 12.24 Å³/atom, spread 0.04 (12.29)
r²SCAN+rVV10 gap: 0.853 eV, spread 0.017 (0.844)
r²SCAN+rVV10 direct gap: 0.859 eV, spread 0.019 (0.844)
gap in the hybrid: 2.204 eV, spread 0.035 (2.126)
mean inverse hole mass: 0.15 per electron mass, spread 0.07 (0.24)
mean inverse electron mass: 0.13 per electron mass, spread 0.04 (0.21)

Polymorph F1 at 450 K: F1-25 57%, F1-40 24%, F1-8 10%, F1-1 8.2%. That is 2.5 effective orderings, and DFT moved 72% of the weight.
volume: 12.24 Å³/atom, spread 0.05 (12.29)
r²SCAN+rVV10 gap: 0.850 eV, spread 0.018 (0.846)
r²SCAN+rVV10 direct gap: 0.855 eV, spread 0.021 (0.847)
gap in the hybrid: 2.200 eV, spread 0.037 (2.133)
mean inverse hole mass: 0.16 per electron mass, spread 0.07 (0.24)
mean inverse electron mass: 0.13 per electron mass, spread 0.04 (0.20)

Polymorph F1 at 600 K: F1-25 53%, F1-40 27%, F1-8 11%, F1-1 8.6%. That is 2.7 effective orderings, and DFT moved 62% of the weight.
volume: 12.24 Å³/atom, spread 0.05 (12.29)
r²SCAN+rVV10 gap: 0.849 eV, spread 0.019 (0.847)
r²SCAN+rVV10 direct gap: 0.853 eV, spread 0.021 (0.849)
gap in the hybrid: 2.198 eV, spread 0.037 (2.142)
mean inverse hole mass: 0.17 per electron mass, spread 0.07 (0.23)
mean inverse electron mass: 0.14 per electron mass, spread 0.04 (0.19)

Polymorph F1 at 750 K: F1-25 50%, F1-40 30%, F1-8 12%, F1-1 8.6%. That is 2.8 effective orderings, and DFT moved 53% of the weight.
volume: 12.24 Å³/atom, spread 0.05 (12.28)
r²SCAN+rVV10 gap: 0.848 eV, spread 0.019 (0.848)
r²SCAN+rVV10 direct gap: 0.852 eV, spread 0.021 (0.850)
gap in the hybrid: 2.196 eV, spread 0.038 (2.150)
mean inverse hole mass: 0.18 per electron mass, spread 0.07 (0.22)
mean inverse electron mass: 0.14 per electron mass, spread 0.04 (0.18)

Polymorph F1 at 900 K: F1-25 48%, F1-40 31%, F1-8 12%, F1-1 8.6%. That is 2.9 effective orderings, and DFT moved 45% of the weight.
volume: 12.23 Å³/atom, spread 0.05 (12.28)
r²SCAN+rVV10 gap: 0.847 eV, spread 0.019 (0.849)
r²SCAN+rVV10 direct gap: 0.851 eV, spread 0.021 (0.851)
gap in the hybrid: 2.196 eV, spread 0.038 (2.157)
mean inverse hole mass: 0.18 per electron mass, spread 0.07 (0.21)
mean inverse electron mass: 0.14 per electron mass, spread 0.04 (0.18)

Polymorph F1 at 1050 K: F1-25 46%, F1-40 33%, F1-8 13%, F1-1 8.5%. That is 2.9 effective orderings, and DFT moved 39% of the weight.
volume: 12.23 Å³/atom, spread 0.05 (12.27)
r²SCAN+rVV10 gap: 0.846 eV, spread 0.019 (0.849)
r²SCAN+rVV10 direct gap: 0.850 eV, spread 0.021 (0.851)
gap in the hybrid: 2.195 eV, spread 0.037 (2.162)
mean inverse hole mass: 0.18 per electron mass, spread 0.07 (0.21)
mean inverse electron mass: 0.14 per electron mass, spread 0.04 (0.17)

Polymorph F1 at 1200 K: F1-25 45%, F1-40 34%, F1-8 13%, F1-1 8.5%. That is 3.0 effective orderings, and DFT moved 34% of the weight.
volume: 12.23 Å³/atom, spread 0.05 (12.27)
r²SCAN+rVV10 gap: 0.846 eV, spread 0.019 (0.849)
r²SCAN+rVV10 direct gap: 0.850 eV, spread 0.021 (0.851)
gap in the hybrid: 2.195 eV, spread 0.037 (2.166)
mean inverse hole mass: 0.18 per electron mass, spread 0.07 (0.20)
mean inverse electron mass: 0.14 per electron mass, spread 0.04 (0.17)

Polymorph F1 at 1500 K: F1-25 43%, F1-40 36%, F1-8 13%, F1-1 8.3%. That is 3.0 effective orderings, and DFT moved 27% of the weight.
volume: 12.23 Å³/atom, spread 0.05 (12.26)
r²SCAN+rVV10 gap: 0.845 eV, spread 0.020 (0.848)
r²SCAN+rVV10 direct gap: 0.849 eV, spread 0.022 (0.851)
gap in the hybrid: 2.195 eV, spread 0.037 (2.172)
mean inverse hole mass: 0.19 per electron mass, spread 0.07 (0.20)
mean inverse electron mass: 0.14 per electron mass, spread 0.04 (0.16)

Polymorph F1 at 1800 K: F1-25 42%, F1-40 37%, F1-8 13%, F1-1 8.2%. That is 3.0 effective orderings, and DFT moved 22% of the weight.
volume: 12.23 Å³/atom, spread 0.05 (12.26)
r²SCAN+rVV10 gap: 0.844 eV, spread 0.020 (0.847)
r²SCAN+rVV10 direct gap: 0.848 eV, spread 0.022 (0.851)
gap in the hybrid: 2.194 eV, spread 0.037 (2.176)
mean inverse hole mass: 0.19 per electron mass, spread 0.07 (0.20)
mean inverse electron mass: 0.14 per electron mass, spread 0.04 (0.16)

Polymorph S17, which is taken as one ordered structure:
volume: 12.17 Å³/atom
r²SCAN+rVV10 gap: 0.920 eV
r²SCAN+rVV10 direct gap: 0.934 eV
gap in the hybrid: 2.287 eV
mean inverse hole mass: 0.07 per electron mass
mean inverse electron mass: 0.13 per electron mass

Polymorph S34, which is taken as one ordered structure:
volume: 12.25 Å³/atom
r²SCAN+rVV10 gap: 0.832 eV
r²SCAN+rVV10 direct gap: 0.836 eV
gap in the hybrid: 2.208 eV
mean inverse hole mass: 0.11 per electron mass
mean inverse electron mass: 0.15 per electron mass

Polymorph S22, which is taken as one ordered structure:
volume: 12.48 Å³/atom
r²SCAN+rVV10 gap: 0.902 eV
r²SCAN+rVV10 direct gap: 0.934 eV
gap in the hybrid: 2.256 eV
mean inverse hole mass: 0.15 per electron mass
mean inverse electron mass: 0.16 per electron mass

Polymorph S151, which is taken as one ordered structure:
volume: 11.40 Å³/atom
r²SCAN+rVV10 gap: 1.255 eV
r²SCAN+rVV10 direct gap: 1.275 eV
gap in the hybrid: 2.706 eV
mean inverse hole mass: 0.05 per electron mass
mean inverse electron mass: 0.22 per electron mass

Polymorph S53 at 100 K, from its state S35 alone, its lowest in free energy:
volume: 12.64 Å³/atom
r²SCAN+rVV10 gap: 0.849 eV
r²SCAN+rVV10 direct gap: 0.849 eV
gap in the hybrid: 2.186 eV
mean inverse hole mass: 0.20 per electron mass
mean inverse electron mass: 0.15 per electron mass

Polymorph S53 at 200 K, from its state S35 alone, its lowest in free energy:
volume: 12.64 Å³/atom
r²SCAN+rVV10 gap: 0.849 eV
r²SCAN+rVV10 direct gap: 0.849 eV
gap in the hybrid: 2.186 eV
mean inverse hole mass: 0.20 per electron mass
mean inverse electron mass: 0.15 per electron mass

Polymorph S53 at 300 K, from its state S35 alone, its lowest in free energy:
volume: 12.64 Å³/atom
r²SCAN+rVV10 gap: 0.849 eV
r²SCAN+rVV10 direct gap: 0.849 eV
gap in the hybrid: 2.186 eV
mean inverse hole mass: 0.20 per electron mass
mean inverse electron mass: 0.15 per electron mass

Polymorph S53 at 450 K, from its state S35 alone, its lowest in free energy:
volume: 12.64 Å³/atom
r²SCAN+rVV10 gap: 0.849 eV
r²SCAN+rVV10 direct gap: 0.849 eV
gap in the hybrid: 2.186 eV
mean inverse hole mass: 0.20 per electron mass
mean inverse electron mass: 0.15 per electron mass

Polymorph S53 at 600 K, from its state S35 alone, its lowest in free energy:
volume: 12.64 Å³/atom
r²SCAN+rVV10 gap: 0.849 eV
r²SCAN+rVV10 direct gap: 0.849 eV
gap in the hybrid: 2.186 eV
mean inverse hole mass: 0.20 per electron mass
mean inverse electron mass: 0.15 per electron mass

Polymorph S53 at 750 K, from its state S35 alone, its lowest in free energy:
volume: 12.64 Å³/atom
r²SCAN+rVV10 gap: 0.849 eV
r²SCAN+rVV10 direct gap: 0.849 eV
gap in the hybrid: 2.186 eV
mean inverse hole mass: 0.20 per electron mass
mean inverse electron mass: 0.15 per electron mass

Polymorph S53 at 900 K, from its state S35 alone, its lowest in free energy:
volume: 12.64 Å³/atom
r²SCAN+rVV10 gap: 0.849 eV
r²SCAN+rVV10 direct gap: 0.849 eV
gap in the hybrid: 2.186 eV
mean inverse hole mass: 0.20 per electron mass
mean inverse electron mass: 0.15 per electron mass

Polymorph S53 at 1050 K, from its state S53 alone, its lowest in free energy:
volume: 12.74 Å³/atom
r²SCAN+rVV10 gap: 1.075 eV
r²SCAN+rVV10 direct gap: 1.075 eV
gap in the hybrid: 2.604 eV
mean inverse hole mass: 0.05 per electron mass
mean inverse electron mass: 0.18 per electron mass

Polymorph S53 at 1200 K, from its state S53 alone, its lowest in free energy:
volume: 12.74 Å³/atom
r²SCAN+rVV10 gap: 1.075 eV
r²SCAN+rVV10 direct gap: 1.075 eV
gap in the hybrid: 2.604 eV
mean inverse hole mass: 0.05 per electron mass
mean inverse electron mass: 0.18 per electron mass

Polymorph S53 at 1500 K, from its state S53 alone, its lowest in free energy:
volume: 12.74 Å³/atom
r²SCAN+rVV10 gap: 1.075 eV
r²SCAN+rVV10 direct gap: 1.075 eV
gap in the hybrid: 2.604 eV
mean inverse hole mass: 0.05 per electron mass
mean inverse electron mass: 0.18 per electron mass

Polymorph S53 at 1800 K, from its state S53 alone, its lowest in free energy:
volume: 12.74 Å³/atom
r²SCAN+rVV10 gap: 1.075 eV
r²SCAN+rVV10 direct gap: 1.075 eV
gap in the hybrid: 2.604 eV
mean inverse hole mass: 0.05 per electron mass
mean inverse electron mass: 0.18 per electron mass

Polymorph S770, which is taken as one ordered structure:
volume: 13.66 Å³/atom
r²SCAN+rVV10 gap: 0.839 eV
r²SCAN+rVV10 direct gap: 0.860 eV
gap in the hybrid: 2.298 eV
mean inverse hole mass: 0.05 per electron mass
mean inverse electron mass: 0.42 per electron mass

Polymorph S662, which is taken as one ordered structure:
volume: 13.21 Å³/atom
r²SCAN+rVV10 gap: 1.061 eV
r²SCAN+rVV10 direct gap: 1.061 eV
gap in the hybrid: 2.672 eV
mean inverse hole mass: 0.03 per electron mass
mean inverse electron mass: 0.12 per electron mass

The average r²SCAN+rVV10 gap of polymorph F1 at 300 K, as each ordering's share times its value:
F1-25: 0.6597 × 0.865 = 0.5703
F1-40: 0.1875 × 0.820 = 0.1538
F1-8: 0.0814 × 0.848 = 0.0691
F1-1: 0.0714 × 0.842 = 0.0601
The sum is 0.8533 over shares of 1.0001, which gives 0.853 eV.

The average r²SCAN+rVV10 gap of polymorph F1 at 900 K, as each ordering's share times its value:
F1-25: 0.4759 × 0.865 = 0.4114
F1-40: 0.3134 × 0.820 = 0.2571
F1-8: 0.1247 × 0.848 = 0.1058
F1-1: 0.0860 × 0.842 = 0.0724
The sum is 0.8467 over shares of 1.0000, which gives 0.847 eV.

The average r²SCAN+rVV10 gap of polymorph F3 at 300 K, as each ordering's share times its value:
F3-1: 0.8575 × 0.885 = 0.7585
F3-10: 0.0937 × 0.798 = 0.0748
F3-4: 0.0484 × 0.863 = 0.0418
The sum is 0.8751 over shares of 0.9996, which gives 0.875 eV.

The average r²SCAN+rVV10 gap of polymorph F3 at 900 K, as each ordering's share times its value:
F3-10: 0.4234 × 0.798 = 0.3380
F3-1: 0.3135 × 0.885 = 0.2773
F3-4: 0.1886 × 0.863 = 0.1628
F3-20: 0.0745 × 1.056 = 0.0787
The sum is 0.8567 over shares of 1.0000, which gives 0.857 eV.

The average r²SCAN+rVV10 gap of polymorph F2 at 300 K, as each ordering's share times its value:
F2-3: 0.5432 × 0.874 = 0.4749
F2-1: 0.4279 × 0.824 = 0.3526
F2-7: 0.0145 × 0.840 = 0.0122
F2-5: 0.0144 × 0.822 = 0.0118
The sum is 0.8515 over shares of 1.0000, which gives 0.852 eV.

The average r²SCAN+rVV10 gap of polymorph F2 at 900 K, as each ordering's share times its value:
F2-3: 0.4451 × 0.874 = 0.3892
F2-7: 0.2551 × 0.840 = 0.2144
F2-1: 0.1982 × 0.824 = 0.1633
F2-5: 0.1016 × 0.822 = 0.0835
The sum is 0.8503 over shares of 1.0000, which gives 0.850 eV.

The mean density of states of polymorph F1 at 300 K, per eV and atom, every 0.2 eV from -8 eV, with each ordering's valence top or Fermi level at 0:
0.00 0.00 0.00 0.00 0.01 0.09 0.39 0.48 0.32 0.71 0.93 0.99 1.04 1.01 0.98 0.87 0.81 0.70 0.61 0.60 0.71 0.73 0.70 0.63 0.61 0.67 0.82 0.78 0.90 1.00 0.75 0.25 0.01 0.01 0.28 0.37 0.06 0.12 0.07 0.06 0.16 0.01 0.00 0.00 0.22 0.68 0.84 0.66 0.57 0.56 0.36 0.38 0.25 0.01 0.11 0.51 0.74 0.77 1.02 1.06 0.32 0.01 0.00 0.00 0.00 0.00 0.00 0.00 0.00 0.02 0.04 0.03 0.04 0.07 0.08 0.07 0.09 0.10 0.12 0.12 0.11 0.14 0.17 0.18 0.18

The mean density of states of polymorph F1 at 900 K, per eV and atom, every 0.2 eV from -8 eV, with each ordering's valence top or Fermi level at 0:
0.00 0.00 0.00 0.00 0.01 0.10 0.35 0.49 0.33 0.71 0.93 0.99 1.04 1.01 0.99 0.88 0.81 0.69 0.62 0.60 0.70 0.73 0.70 0.63 0.61 0.67 0.81 0.80 0.89 0.98 0.76 0.25 0.01 0.01 0.29 0.38 0.06 0.09 0.08 0.07 0.16 0.01 0.00 0.01 0.23 0.67 0.84 0.67 0.58 0.56 0.34 0.40 0.25 0.01 0.12 0.51 0.75 0.76 1.03 1.05 0.32 0.01 0.00 0.00 0.00 0.00 0.00 0.00 0.00 0.02 0.04 0.03 0.04 0.07 0.08 0.07 0.09 0.10 0.12 0.12 0.11 0.14 0.17 0.18 0.18

The mean density of states of polymorph F3 at 300 K, per eV and atom, every 0.2 eV from -8 eV, with each ordering's valence top or Fermi level at 0:
0.00 0.00 0.00 0.00 0.00 0.03 0.22 0.44 0.46 0.55 0.91 0.97 1.04 1.04 1.01 0.98 0.86 0.67 0.60 0.60 0.70 0.73 0.68 0.62 0.61 0.67 0.73 0.86 0.88 0.96 0.99 0.30 0.01 0.00 0.15 0.48 0.06 0.09 0.13 0.06 0.16 0.01 0.00 0.00 0.10 0.55 0.84 0.80 0.45 0.66 0.45 0.27 0.38 0.05 0.04 0.48 0.66 0.76 0.98 1.14 0.46 0.03 0.00 0.00 0.00 0.00 0.00 0.00 0.00 0.02 0.04 0.04 0.04 0.06 0.07 0.07 0.08 0.10 0.12 0.11 0.12 0.15 0.14 0.20 0.20

The mean density of states of polymorph F3 at 900 K, per eV and atom, every 0.2 eV from -8 eV, with each ordering's valence top or Fermi level at 0:
0.00 0.00 0.00 0.00 0.00 0.04 0.21 0.42 0.46 0.57 0.88 0.95 1.05 1.04 1.02 0.97 0.85 0.69 0.59 0.62 0.70 0.72 0.69 0.62 0.59 0.66 0.74 0.86 0.87 0.98 0.92 0.35 0.03 0.00 0.14 0.43 0.12 0.15 0.07 0.07 0.15 0.01 0.00 0.00 0.11 0.51 0.81 0.81 0.50 0.63 0.44 0.28 0.37 0.07 0.05 0.45 0.65 0.74 0.96 1.17 0.49 0.04 0.00 0.00 0.00 0.00 0.00 0.00 0.00 0.02 0.04 0.03 0.04 0.07 0.07 0.06 0.08 0.10 0.11 0.12 0.12 0.15 0.14 0.18 0.19

The mean density of states of polymorph F2 at 300 K, per eV and atom, every 0.2 eV from -8 eV, with each ordering's valence top or Fermi level at 0:
0.00 0.00 0.00 0.00 0.00 0.01 0.18 0.50 0.53 0.71 0.93 0.98 1.05 1.11 0.96 0.84 0.86 0.67 0.61 0.56 0.70 0.75 0.71 0.67 0.58 0.68 0.75 0.77 0.85 0.94 0.77 0.39 0.02 0.01 0.25 0.36 0.11 0.15 0.02 0.04 0.17 0.02 0.00 0.00 0.09 0.58 0.93 0.85 0.50 0.58 0.20 0.51 0.29 0.01 0.17 0.56 0.70 0.80 1.16 0.98 0.17 0.00 0.00 0.00 0.00 0.00 0.00 0.00 0.01 0.03 0.04 0.06 0.04 0.05 0.06 0.10 0.09 0.08 0.12 0.11 0.14 0.10 0.13 0.16 0.15 0.14

The mean density of states of polymorph F2 at 900 K, per eV and atom, every 0.2 eV from -8 eV, with each ordering's valence top or Fermi level at 0:
0.00 0.00 0.00 0.00 0.00 0.01 0.18 0.53 0.49 0.70 0.96 0.98 1.05 1.11 0.96 0.84 0.87 0.68 0.60 0.54 0.70 0.75 0.73 0.69 0.58 0.66 0.75 0.77 0.85 0.95 0.75 0.41 0.03 0.01 0.20 0.41 0.10 0.16 0.04 0.04 0.17 0.01 0.00 0.00 0.09 0.57 0.93 0.87 0.51 0.57 0.21 0.52 0.27 0.01 0.14 0.58 0.70 0.79 1.16 0.98 0.19 0.00 0.00 0.00 0.00 0.00 0.00 0.00 0.01 0.03 0.03 0.06 0.04 0.05 0.06 0.10 0.09 0.08 0.11 0.11 0.13 0.11 0.14 0.17 0.15 0.14

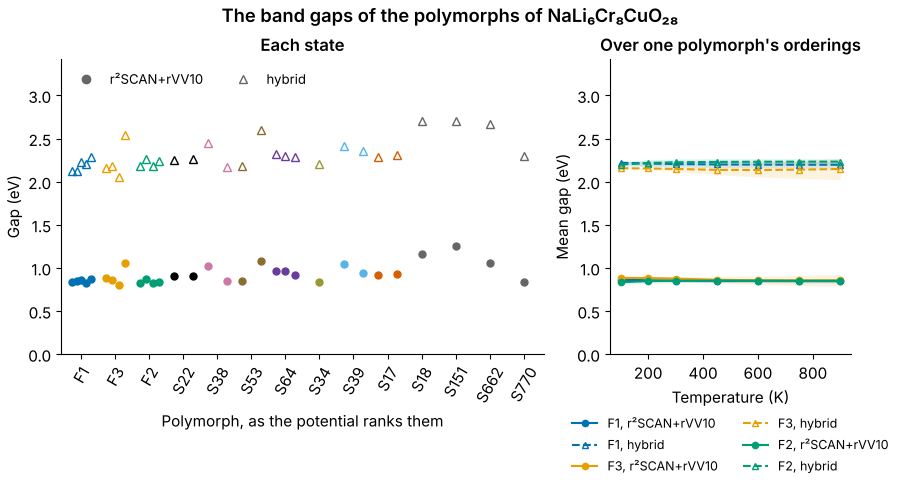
Left, the gaps of each polymorph's states that have DFT, with the hybrid's as triangles; in r²SCAN+rVV10 F1 has 0.82 to 0.87 eV, counting the cell that began quasirandom. Right, each polymorph with shared sites averaged over its own static orderings alone, with their spread shaded. In r²SCAN+rVV10 F1 has 0.85 eV at 300 K and 0.85 at 900 K; F3 has 0.88 eV at 300 K and 0.86 at 900 K; F2 has 0.85 eV at 300 K and 0.85 at 900 K.

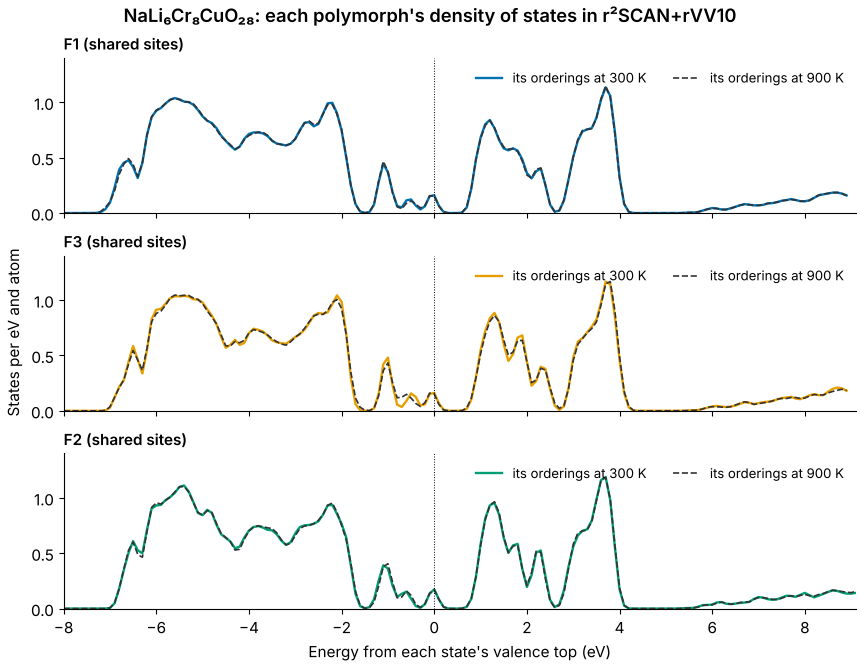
The density of states of F1, F3 and F2, the lowest 3 polymorphs in the potential at 300 K that have DFT. F1, F3 and F2 are each averaged over its own static orderings, as weighted at 300 and 900 K. Each state's valence top is put at 0, and each is smeared by 0.1 eV.
